# Bound pairs of defects: Co3Mo5F26, polymorph F1

The nominal charges in Co3Mo5F26 are Co +2, Mo +4 and F -1.

Defects of opposite charge attract, and two antisites that undo each other can sit side by side. So the cheapest neutral exchanges or pairs of vacancies were put in one cell and relaxed, the first on its chosen site and the second on the nearest site of its kind. A vacancy near its own interstitial wasn't tried. Such a pair may heal, but where it doesn't it can be much cheaper than the two apart. Such a cell is neutral, but its dipole still meets its images. That is taken away as for two point charges, of the size that the two have when apart, in the static permittivity, and half of it joins the error bar, taken at their nominal charges if those are larger.

The supercell of 102 atoms, the settings of VASP's r²SCAN+rVV10+U, the formation energy and the crystal's chemical potentials are those of the native point defects. There the perfect cell's energy was −964.7709 eV, and the band edges gave E_v = 1.846 eV and a gap of 0.71 eV.

## The Co-on-Mo antisite with the Mo-on-Co antisite

The two sites are 3.65 Å apart in the perfect crystal. VASP printed this energy after each step of the relaxation, in eV, and then these last iterations.

```
   1 F= -.96227589E+03 E0= -.96227576E+03  d E =-.256316E-03  mag=     2.8194
   1 F= -.96255624E+03 E0= -.96255351E+03  d E =-.962556E+03  mag=     2.7719
   2 F= -.96303338E+03 E0= -.96303133E+03  d E =-.963033E+03  mag=     2.8450
   3 F= -.96289572E+03 E0= -.96289344E+03  d E =-.962896E+03  mag=     2.8216
   4 F= -.96309821E+03 E0= -.96309630E+03  d E =-.963098E+03  mag=     2.8589
   5 F= -.96308699E+03 E0= -.96308451E+03  d E =-.963087E+03  mag=     2.8004
   6 F= -.96225227E+03 E0= -.96224881E+03  d E =-.962252E+03  mag=     2.6764
   7 F= -.96295792E+03 E0= -.96295547E+03  d E =-.962958E+03  mag=     2.8035
   8 F= -.96307927E+03 E0= -.96307747E+03  d E =-.963079E+03  mag=     2.8692
   9 F= -.96300364E+03 E0= -.96300251E+03  d E =-.963004E+03  mag=     2.9265
  10 F= -.96259633E+03 E0= -.96259633E+03  d E =-.962596E+03  mag=     3.0000
  11 F= -.96306603E+03 E0= -.96306603E+03  d E =-.963066E+03  mag=     3.0000
  12 F= -.96310347E+03 E0= -.96310347E+03  d E =-.963103E+03  mag=     3.0000
   1 F= -.96312015E+03 E0= -.96312015E+03  d E =-.461882E-12  mag=     3.0000
   1 F= -.96234228E+03 E0= -.96234228E+03  d E =-.112752E-54  mag=     3.0000
   1 F= -.96313863E+03 E0= -.96313863E+03  d E =-.616539E-33  mag=     3.0000
   1 F= -.96315596E+03 E0= -.96315596E+03  d E =-.521209E-29  mag=     3.0000
   1 F= -.96318973E+03 E0= -.96318973E+03  d E =-.273384E-12  mag=     3.0000
   1 F= -.96320922E+03 E0= -.96320922E+03  d E =-.367356E-15  mag=     3.0000
   1 F= -.96321714E+03 E0= -.96321714E+03  d E =-.281202E-16  mag=     3.0000
   1 F= -.96322145E+03 E0= -.96322145E+03  d E =-.117584E-12  mag=     3.0000

       N       E                     dE             d eps       ncg     rms          rms(c)
DAV:   1    -0.963221418306E+03   -0.96322E+03   -0.58194E-04   888   0.781E-02    0.861E-02
DAV:   2    -0.963221439611E+03   -0.21305E-04   -0.21877E-04   876   0.433E-02    0.690E-02
DAV:   3    -0.963221447261E+03   -0.76502E-05   -0.83018E-05   840   0.214E-02
   1 F= -.96322145E+03 E0= -.96322145E+03  d E =-.117584E-12  mag=     3.0000

  free  energy   TOTEN  =      -963.22144726 eV
  energy  without entropy=     -963.22144726  energy(sigma->0) =     -963.22144726
```

With the other k-point the same atoms gave this.

```
   1 F= -.96320059E+03 E0= -.96320059E+03  d E =-.966274E-14  mag=     3.0000
```

Among the native defects, the two relaxed states gave these values.

| State | E_defect − E_perfect (eV) | Far atoms' constant (V) | E_corr (eV) | E_f against the pure elements, at E_F = 0 (eV) |
|---|---|---|---|---|
| Co-on-Mo antisite at −1 | 16.819 | 0.050 | 0.358 | 2.18 |
| Mo-on-Co antisite at +1 | −15.630 | −0.051 | 0.359 | −0.27 |

The pair's cell lies −963.2215 − (−964.7709) = 1.549 eV from the perfect one, and its largest force ended at 0.064 eV/Å. The relaxation and the second sampling of k took 238 min of wall time on 16 CPU cores. Far apart the two are cheapest at charges −1 and +1, where they cost (16.819) + (0.358) + (−15.630) + (0.359) = 1.908 eV, counting each one's difference and its correction. Two such point charges attract by 0.675 eV among their images and by 0.639 eV alone, so +0.036 eV is added to the pair's cell. Their binding energy is 1.908 − (1.585) = 0.32 ± 0.21 eV, where a positive value means that they attract. The error bar covers the k-points, the corrections and the three relaxations, and leaves out strain between images and the functional. An exchange adds and removes nothing, so the pair costs 1.59 eV under any conditions.

At the undoped crystal's Fermi level at 600 K a lone defect can take another charge. In their lowest charges there, the two cost 1.71 eV when Mo-rich and 1.73 eV when Mo-poor, so against those the neutral pair is bound by 0.13 and 0.15 eV. A charged pair wasn't tried, and could bind more.

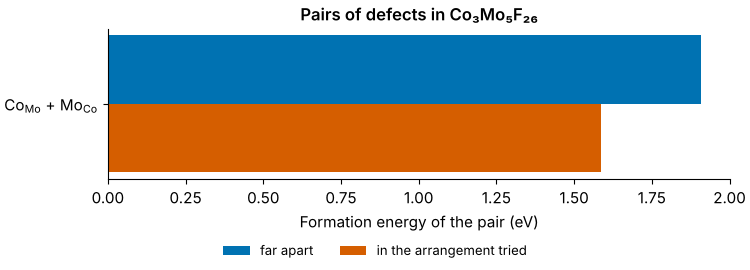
Each neutral pair's formation energy with its two defects far apart, and with the second on the nearest site of its kind to the first one's chosen site, which needn't be the closest pair in the crystal. The difference is their binding energy. A subscript is the site.

One arrangement of each pair was tried: the first defect on its chosen site, and the second on the nearest to that, which needn't be its own best. Another may bind more strongly.
